# Thermoelectric transport: Rb3Er2Cl3O12, polymorph S25

The bands are VASP's, in r²SCAN, with a Hubbard U where the polymorph has one.

The nominal charges in Rb3Er2Cl3O12 are Rb +1, Er +3, Cl +5 and O -2.

## Thermoelectric transport in Rb3Er2Cl3O12 (S25)

The values are those of state S25, which stands for the polymorph. The bands, and any rates of scattering, are those of the calculation of the carriers.

### From the bands alone

The Seebeck coefficient S is the mean entropy that a carrier takes with it, over its charge. It depends on how the time between collisions changes with energy, and not on its size, so with few carriers, all of one kind, the bands nearly settle it. Rigid bands are filled to each doping. Two simple models show how much it hangs on the scattering: one time for all carriers, and a rate in proportion to the density of states, as sound waves give. σ/τ is the conductivity for each second of that one time. A mean S is tr(σS)/tr σ, in which each direction counts by its conductivity, so off-diagonal terms can put it outside the three entries shown. The second model's rate can turn the sign of S, which is that model's doing and no prediction. Where heat excites about as many carriers as the doping gives, electrons and holes cancel in S, which then hangs on the gap and on the ratio of their times.

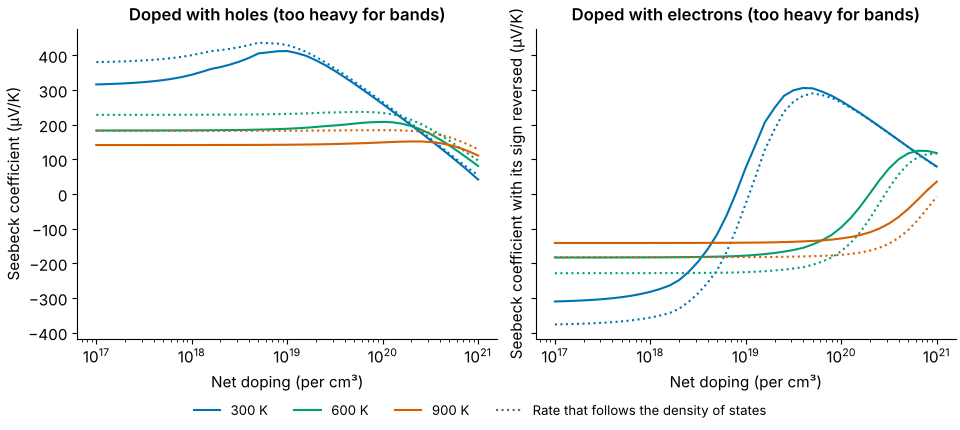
The Seebeck coefficient of Rb3Er2Cl3O12 (S25) from its bands alone, for grains side by side. Solid lines give every carrier the same time between collisions, and dotted ones a rate of scattering in proportion to the density of states. Where the carriers are too heavy for bands, the values are only formal.

With holes, which are too heavy for band transport, so that these are formal values, BoltzTraP2's sums give the following, with S in μV/K:

| T (K) | Net doping per cm³ | Fermi level into the band (eV) | S xx | S yy | S zz | Mean S | Mean S in the second model | σ/τ (S/(m s)) |
| --- | --- | --- | --- | --- | --- | --- | --- | --- |
| 300 | 10¹⁷ | −0.124 | −289 | +418 | −118 | +316 | +381 | 2.18×10¹⁶ |
| 300 | 3×10¹⁷ | −0.124 | −282 | +419 | −108 | +322 | +385 | 2.21×10¹⁶ |
| 300 | 10¹⁸ | −0.121 | −257 | +424 | −70 | +344 | +401 | 2.32×10¹⁶ |
| 300 | 3×10¹⁸ | −0.116 | −182 | +428 | +25 | +380 | +423 | 2.74×10¹⁶ |
| 300 | 10¹⁹ | −0.098 | +129 | +422 | +261 | +413 | +430 | 4.81×10¹⁶ |
| 300 | 3×10¹⁹ | −0.073 | +393 | +369 | +339 | +359 | +367 | 1.23×10¹⁷ |
| 300 | 10²⁰ | −0.040 | +372 | +271 | +270 | +260 | +265 | 3.94×10¹⁷ |
| 300 | 3×10²⁰ | −0.005 | +270 | +169 | +185 | +160 | +165 | 1.12×10¹⁸ |
| 300 | 10²¹ | +0.053 | +114 | +35 | +81 | +42 | +54 | 2.77×10¹⁸ |
| 600 | 10¹⁷ | −0.117 | −52 | +237 | −58 | +183 | +228 | 2.99×10¹⁷ |
| 600 | 3×10¹⁷ | −0.117 | −52 | +237 | −58 | +183 | +229 | 2.99×10¹⁷ |
| 600 | 10¹⁸ | −0.117 | −51 | +237 | −57 | +184 | +229 | 3.00×10¹⁷ |
| 600 | 3×10¹⁸ | −0.117 | −48 | +237 | −54 | +185 | +229 | 3.02×10¹⁷ |
| 600 | 10¹⁹ | −0.114 | −38 | +237 | −43 | +188 | +231 | 3.10×10¹⁷ |
| 600 | 3×10¹⁹ | −0.108 | −9 | +236 | −12 | +197 | +235 | 3.34×10¹⁷ |
| 600 | 10²⁰ | −0.088 | +85 | +225 | +83 | +208 | +234 | 4.41×10¹⁷ |
| 600 | 3×10²⁰ | −0.042 | +192 | +175 | +178 | +176 | +191 | 8.43×10¹⁷ |
| 600 | 10²¹ | +0.045 | +140 | +72 | +139 | +81 | +97 | 2.03×10¹⁸ |
| 900 | 10¹⁷ | −0.107 | +17 | +177 | −26 | +141 | +182 | 6.93×10¹⁷ |
| 900 | 3×10¹⁷ | −0.107 | +17 | +177 | −26 | +141 | +182 | 6.93×10¹⁷ |
| 900 | 10¹⁸ | −0.107 | +17 | +177 | −26 | +141 | +182 | 6.94×10¹⁷ |
| 900 | 3×10¹⁸ | −0.107 | +18 | +177 | −25 | +142 | +182 | 6.95×10¹⁷ |
| 900 | 10¹⁹ | −0.106 | +20 | +177 | −22 | +142 | +183 | 7.01×10¹⁷ |
| 900 | 3×10¹⁹ | −0.103 | +27 | +176 | −14 | +144 | +183 | 7.16×10¹⁷ |
| 900 | 10²⁰ | −0.091 | +50 | +173 | +15 | +149 | +184 | 7.74×10¹⁷ |
| 900 | 3×10²⁰ | −0.060 | +106 | +159 | +86 | +151 | +178 | 9.79×10¹⁷ |
| 900 | 10²¹ | +0.031 | +147 | +103 | +158 | +111 | +129 | 1.83×10¹⁸ |

With four different tenths of the k-points left out of the fit, the mean S at 300 K and 10¹⁹ holes per cm³ is +412.6, +412.4, +411.7 and +412.3.

With electrons, which are too heavy for band transport, so that these are formal values, BoltzTraP2's sums give the following, with S in μV/K:

| T (K) | Net doping per cm³ | Fermi level into the band (eV) | S xx | S yy | S zz | Mean S | Mean S in the second model | σ/τ (S/(m s)) |
| --- | --- | --- | --- | --- | --- | --- | --- | --- |
| 300 | 10¹⁷ | −0.128 | −295 | +416 | −128 | +310 | +376 | 2.15×10¹⁶ |
| 300 | 3×10¹⁷ | −0.127 | −300 | +415 | −138 | +304 | +372 | 2.12×10¹⁶ |
| 300 | 10¹⁸ | −0.125 | −318 | +410 | −167 | +282 | +356 | 2.02×10¹⁶ |
| 300 | 3×10¹⁸ | −0.119 | −354 | +385 | −243 | +203 | +293 | 1.84×10¹⁶ |
| 300 | 10¹⁹ | −0.102 | −393 | +223 | −358 | −77 | +27 | 1.78×10¹⁶ |
| 300 | 3×10¹⁹ | −0.077 | −365 | −142 | −346 | −296 | −260 | 3.25×10¹⁶ |
| 300 | 10²⁰ | −0.044 | −281 | −252 | −258 | −268 | −264 | 9.66×10¹⁶ |
| 300 | 3×10²⁰ | −0.012 | −186 | −180 | −170 | −180 | −180 | 2.67×10¹⁷ |
| 300 | 10²¹ | +0.037 | −75 | −87 | −119 | −79 | −78 | 6.76×10¹⁷ |
| 600 | 10¹⁷ | −0.135 | −52 | +237 | −59 | +183 | +228 | 2.99×10¹⁷ |
| 600 | 3×10¹⁷ | −0.135 | −52 | +237 | −59 | +183 | +228 | 2.99×10¹⁷ |
| 600 | 10¹⁸ | −0.135 | −53 | +237 | −60 | +183 | +228 | 2.98×10¹⁷ |
| 600 | 3×10¹⁸ | −0.134 | −56 | +237 | −63 | +182 | +228 | 2.96×10¹⁷ |
| 600 | 10¹⁹ | −0.132 | −65 | +237 | −73 | +178 | +225 | 2.89×10¹⁷ |
| 600 | 3×10¹⁹ | −0.126 | −90 | +235 | −102 | +163 | +216 | 2.72×10¹⁷ |
| 600 | 10²⁰ | −0.106 | −151 | +213 | −178 | +96 | +165 | 2.36×10¹⁷ |
| 600 | 3×10²⁰ | −0.063 | −183 | +80 | −233 | −67 | −8 | 2.53×10¹⁷ |
| 600 | 10²¹ | +0.010 | −122 | −98 | −185 | −118 | −116 | 5.21×10¹⁷ |
| 900 | 10¹⁷ | −0.145 | +17 | +177 | −26 | +141 | +182 | 6.93×10¹⁷ |
| 900 | 3×10¹⁷ | −0.145 | +16 | +177 | −26 | +141 | +182 | 6.93×10¹⁷ |
| 900 | 10¹⁸ | −0.145 | +16 | +177 | −26 | +141 | +182 | 6.92×10¹⁷ |
| 900 | 3×10¹⁸ | −0.145 | +16 | +177 | −27 | +141 | +182 | 6.91×10¹⁷ |
| 900 | 10¹⁹ | −0.144 | +13 | +177 | −30 | +140 | +182 | 6.86×10¹⁷ |
| 900 | 3×10¹⁹ | −0.141 | +7 | +178 | −38 | +138 | +181 | 6.72×10¹⁷ |
| 900 | 10²⁰ | −0.130 | −16 | +178 | −65 | +128 | +175 | 6.29×10¹⁷ |
| 900 | 3×10²⁰ | −0.100 | −68 | +168 | −125 | +89 | +146 | 5.50×10¹⁷ |
| 900 | 10²¹ | −0.023 | −111 | +64 | −170 | −35 | +8 | 5.64×10¹⁷ |

With four different tenths of the k-points left out of the fit, the mean S at 300 K and 10¹⁹ electrons per cm³ is −74.7, −76.7, −75.7 and −76.5.

### Limits

The error bar on a Seebeck coefficient from the bands alone is its largest change when a tenth of the k-points is left out of the fit. That covers the sampling alone, and not the functional or the model. Heat excites so many carriers across this gap that a net doping of 10¹⁷ means 4.3×10¹⁸ holes or 4.3×10¹⁸ electrons per cm³ at 300 K, and the masses are for those. Spin–orbit coupling is left out of S25, though heavy elements make up much of a band edge in the run that relaxed the cell, so that side's mass is uncertain. No Hubbard term is added. The moments were started parallel, which needn't be the lowest order, and the cell ended with 16.0 μB. That state is kept at every temperature. That parts the two spins' edges by 2 meV for holes and over 1.2 eV for electrons. Once heat disorders the moments both spins would count alike, which can double a band's effective density of states and add up to (k/e) ln 2 to the size of its Seebeck coefficient. Any open shell's filling is the one in which the run settled, and wasn't compared with others. The 4f electrons are held in the core, so their levels and moments, which may trap or scatter carriers, are left out. No power factor is given. Moments that heat has disordered would scatter the carriers and change their bands, which this calculation leaves out. The holes are so heavy that they may hop, and the Seebeck coefficient of a band then doesn't apply. The electrons are so heavy that they may hop, and the Seebeck coefficient of a band then doesn't apply. The bands are taken as rigid, and as they are at 0 K. Whether the crystal can be doped so far, or survives these temperatures, isn't decided here.
